# Native point defects: Er3Bi8Sb, polymorph F1

Er3Bi8Sb is treated as an alloy, with no charges.

## The set-up

The host is state F1-1, which belongs to polymorph F1. Its space group is Cm, with 24 atoms in its smallest cell. Only one of the polymorph's orderings was used, and it stands for orderings with 81% of the weight at 300 K.

Each defect is put in a supercell of 72 atoms, whose edges are 11.22, 12.75 and 16.98 Å and whose angles are 82.8°, 93.8° and 67.7°. A defect lies 11.22 Å from its nearest image. The supercell's vectors are the rows (−1, −1, 0), (−3, 0, 0) and (−1, 0, −1) in the small cell's. The cell is held at the perfect crystal's size and shape, as suits a dilute defect, and all the atoms move, with no symmetry imposed.

The energies are from VASP in r²SCAN+rVV10, with plane waves to 330 eV and lighter PAW datasets than the crystal's own relaxation had, as is usual for supercells. The supercell's k-mesh is 2×2×2, with a Gaussian smearing of 0.1 eV. The atoms are relaxed on it. A mesh with one more point along each axis then gives the energies that are used, and the difference measures their error. VASP's output for the small cell, with these settings, ended as follows.

```
       N       E                     dE             d eps       ncg     rms          rms(c)
...
DAV:   2    -0.119597839479E+04    0.97717E-01   -0.12317E+00 10910   0.823E+00    0.205E+00
DAV:   3    -0.119594076307E+04    0.37632E-01   -0.40589E-01 11100   0.344E+00    0.165E+00
DAV:   4    -0.119595069100E+04   -0.99279E-02   -0.12436E-01 11370   0.153E+00    0.112E+00
DAV:   5    -0.119595265486E+04   -0.19639E-02   -0.24118E-02 10450   0.891E-01    0.163E-01
DAV:   6    -0.119595265136E+04    0.34937E-05   -0.44536E-03 10780   0.351E-01    0.119E-01
DAV:   7    -0.119595269633E+04   -0.44967E-04   -0.10429E-03 11250   0.171E-01    0.502E-02
DAV:   8    -0.119595268706E+04    0.92640E-05   -0.18295E-04  9560   0.632E-02    0.275E-02
DAV:   9    -0.119595269033E+04   -0.32649E-05   -0.22648E-05  5830   0.392E-02
   1 F= -.11959527E+04 E0= -.11959399E+04  d E =-.256287E-01

  free  energy   TOTEN  =     -1195.95269033 eV
  energy  without entropy=    -1195.92706163  energy(sigma->0) =    -1195.93987598
```

The perfect supercell's runs took 64 min of wall time on 16 CPU cores. VASP's last iterations for it, and its energy in eV, were these.

```
       N       E                     dE             d eps       ncg     rms          rms(c)
...
DAV:   2    -0.358821730450E+04    0.14336E+00   -0.52557E-01  6280   0.271E+00    0.815E-01
DAV:   3    -0.358819378815E+04    0.23516E-01   -0.13495E-01  6528   0.157E+00    0.686E-01
DAV:   4    -0.358819203816E+04    0.17500E-02   -0.47185E-02  6648   0.698E-01    0.488E-01
DAV:   5    -0.358819139436E+04    0.64379E-03   -0.68100E-03  6496   0.316E-01    0.230E-01
DAV:   6    -0.358819126857E+04    0.12579E-03   -0.52330E-03  6224   0.199E-01    0.713E-02
DAV:   7    -0.358819116874E+04    0.99830E-04   -0.31184E-04  3240   0.119E-01
   1 F= -.35881912E+04 E0= -.35881591E+04  d E =-.642092E-01

  free  energy   TOTEN  =     -3588.19116874 eV
  energy  without entropy=    -3588.12695951  energy(sigma->0) =    -3588.15906413
```

With the second sampling of k, which measures the error of the first, it gave this.

```
   1 F= -.35879243E+04 E0= -.35878842E+04  d E =-.801720E-01
```

With these settings the largest force in the small cell was 0.122 eV/Å, so its atoms were relaxed again, which left 0.126 eV/Å on a 8×4×2 mesh. All the work on the small cell took 6 min of wall time on 60 CPU cores. The perfect supercell's energy is −3588.1591 eV, or −49.8355 eV per atom, against −1195.9399/24 = −49.8308 from the small cell on that mesh. On the denser mesh the supercell's is −3587.8842 eV, which is the one that the defects are compared with. The 4f electrons of Er are held in the core. The runs have no spin.

A defect's formation energy is

E_f = E_defect − E_perfect − Σ n_i μ_i,

where n_i atoms of element i are added from a reservoir at the chemical potential μ_i. With no gap to speak of in these runs, the electrons screen any charge, so only neutral cells are needed.

## The chemical potentials

The potentials must add up to the crystal's energy, and mustn't be so high that another phase would grow instead. From the competing phases that the structure search had relaxed in its learned potential, those that bound this region were picked, with the pure elements, and calculated with the supercells' settings. Each takes the form that that potential puts lowest at 0 K, or a nearly equal one, so molecular elements are solids or lone molecules with no thermal energy. A phase whose cell had already been relaxed in DFT, for the crystal's stability, keeps that cell, and only its atoms move.

VASP's last line for each phase is this, with the cell that it's for.

```
Er1Bi1          1 F= -.93936752E+02 E0= -.93935788E+02  d E =-.192735E-02
Er1Sb1          1 F= -.61859024E+02 E0= -.61858136E+02  d E =-.177699E-02
Er2             1 F= -.67333385E+02 E0= -.67326577E+02  d E =-.136169E-01
Bi2             1 F= -.11643221E+03 E0= -.11643197E+03  d E =-.493405E-03
Sb2             1 F= -.51084000E+02 E0= -.51083653E+02  d E =-.693604E-03
Bi1Er3Sb2       1 F= -.21765098E+03 E0= -.21764850E+03  d E =-.495920E-02
Sb1Er3Bi2       1 F= -.24972873E+03 E0= -.24972623E+03  d E =-.499651E-02
Er5Sb4Bi1       1 F= -.34136846E+03 E0= -.34136385E+03  d E =-.921436E-02
```

A phase's energy is its E0 over its atoms, and its formation energy is that less the pure elements' in the same proportions. For the crystal that is −49.8308 − (0.0833 × (−25.5418) + 0.2500 × (−33.6633) + 0.6667 × (−58.2160)) = −0.476 eV per atom.

| Phase | Space group | Energy (eV/atom) | Formation energy (eV/atom) | In the learned potential | Source | Wall time |
|---|---|---|---|---|---|---|
| ErBi | Fm-3m | −46.9679 | −1.028 | −0.932 | DFT | 2 min on 16 CPU cores, with the cell's relaxation |
| ErSb | Fm-3m | −30.9291 | −1.327 | −1.242 | DFT | 1 min on 16 CPU cores, with the cell's relaxation |
| Er | P6_3/mmc | −33.6633 | 0.000 | 0.000 | DFT | 1 min on 16 CPU cores, with the cell's relaxation |
| Bi | R-3m | −58.2160 | 0.000 | 0.000 | DFT | 4 min on 16 CPU cores, with the cell's relaxation |
| Sb | R-3m | −25.5418 | 0.000 | 0.000 | DFT | 1 min on 16 CPU cores, with the cell held |
| Er₃BiSb₂ | P-3m1 | −36.2748 | −1.227 | −1.140 | DFT | 4 min on 16 CPU cores, with the cell's relaxation |
| Er₃Bi₂Sb | P-3m1 | −41.6210 | −1.127 | −1.037 | DFT | 1 min on 16 CPU cores, with the cell held |
| Er₅BiSb₄ | R-3m | −34.1364 | −1.266 | −1.181 | DFT | 9 min on 16 CPU cores, with the cell's relaxation |
| Er₃Bi₈Sb | Cm | −49.8308 | −0.476 |  | DFT |  |

With these settings the crystal lies 88 meV per atom above a mixture of ErBi, ErSb and Bi, so no chemical potentials make it stable. A choice has to be made, and the one made here is to raise every other phase by those 88 meV per atom. The crystal then just touches that mixture, and the potentials can move only as far as the mixture's own can. This describes a metastable crystal that is kept from splitting, and a potential can exceed its pure element's by that much.

Writing Δμ for a potential less the pure element's, the crystal requires 0.0833 Δμ(Sb) + 0.2500 Δμ(Er) + 0.6667 Δμ(Bi) = −0.476 eV. The region's corners are these, in eV.

| Δμ(Sb) | Δμ(Er) | Δμ(Bi) | Phases that it touches |
|---|---|---|---|
| −0.51 | −1.97 | 0.09 | ErBi, ErSb, Bi, Er₃BiSb₂, Er₃Bi₂Sb, Er₅BiSb₄ |

So the neighbouring phases leave the potentials no room, and there is only one condition, fixed by those rival phases.

## Choosing each defect's site

The small cell has 24 distinct sites. Its vectors are (0.000, 4.251, 0.000), (−1.263, 0.000, 10.308) and (16.850, −2.126, −0.039) Å.

| Site | Fractional coordinates | In the small cell | Nearest atom (Å) |
|---|---|---|---|
| Sb1 | 0.876 0.894 0.752 | 1 |  |
| Sb2 | 0.327 0.200 0.655 | 1 |  |
| Er1 | 0.531 0.986 0.062 | 1 |  |
| Er2 | 0.414 0.731 0.829 | 1 |  |
| Er3 | 0.893 0.202 0.786 | 1 |  |
| Er4 | 0.789 0.362 0.579 | 1 |  |
| Er5 | 0.311 0.891 0.621 | 1 |  |
| Er6 | 0.673 0.108 0.346 | 1 |  |
| Bi1 | 0.886 0.503 0.771 | 1 |  |
| Bi2 | 0.441 0.049 0.883 | 1 |  |
| Bi3 | 0.529 0.634 0.058 | 1 |  |
| Bi4 | 0.615 0.801 0.230 | 1 |  |
| Bi5 | 0.996 0.205 0.993 | 1 |  |
| Bi6 | 0.987 0.792 0.973 | 1 |  |
| Bi7 | 0.444 0.417 0.887 | 1 |  |
| Bi8 | 0.589 0.288 0.178 | 1 |  |
| Bi9 | 0.106 0.573 0.213 | 1 |  |
| Bi10 | 0.674 0.459 0.348 | 1 |  |
| Bi11 | 0.760 0.676 0.520 | 1 |  |
| Bi12 | 0.217 0.301 0.434 | 1 |  |
| Bi13 | 0.207 0.888 0.413 | 1 |  |
| Bi14 | 0.102 0.061 0.203 | 1 |  |
| Bi15 | 0.762 0.044 0.524 | 1 |  |
| Bi16 | 0.318 0.591 0.636 | 1 |  |

No interstitial was tried. Every vacancy and antisite was first relaxed, shaken and neutral, in the potential PET-OMat, with the far atoms held, and the lowest site of each kind went on to DFT. The table gives the energy that it returned for each, in eV, with a star where the relaxation hadn't ended. The perfect supercell's was −320.339.

| Defect | Sites | Chosen |
|---|---|---|
| Sb vacancy | Sb1 −314.069; Sb2 −314.036 | Sb1 |
| Sb-on-Er antisite | Er1 −317.234; Er2 −317.215; Er3 −317.161; Er4 −317.204; Er5 −317.160; Er6 −317.328 | Er6 |
| Sb-on-Bi antisite | Bi1 −320.928; Bi2 −320.829; Bi3 −320.435; Bi4 −320.576; Bi5 −320.682; Bi6 −320.971; Bi7 −320.642; Bi8 −320.563; Bi9 −320.511; Bi10 −320.444; Bi11 −320.646; Bi12 −320.976; Bi13 −320.670; Bi14 −320.907; Bi15 −320.829; Bi16 −320.925 | Bi12 |
| Er vacancy | Er1 −313.719; Er2 −313.386; Er3 −313.239; Er4 −313.359; Er5 −313.236; Er6 −313.703 | Er1 |
| Er-on-Sb antisite | Sb1 −318.370; Sb2 −318.312 | Sb1 |
| Er-on-Bi antisite | Bi1 −320.173; Bi2 −321.022; Bi3 −322.314; Bi4 −321.589; Bi5 −321.371; Bi6 −319.860; Bi7 −321.513; Bi8 −321.625; Bi9 −321.463; Bi10 −322.287; Bi11 −321.518; Bi12 −319.769; Bi13 −321.377; Bi14 −319.771; Bi15 −321.024; Bi16 −320.190 | Bi3 |
| Bi vacancy | Bi1 −315.422; Bi2 −315.455; Bi3 −315.868; Bi4 −315.873; Bi5 −315.614; Bi6 −315.153; Bi7 −315.946; Bi8 −315.893; Bi9 −316.158; Bi10 −315.831; Bi11 −315.969; Bi12 −315.109; Bi13 −315.616; Bi14 −315.244; Bi15 −315.434; Bi16 −315.430 | Bi9 |
| Bi-on-Sb antisite | Sb1 −319.597; Sb2 −319.595 | Sb1 |
| Bi-on-Er antisite | Er1 −317.159; Er2 −317.052; Er3 −316.991; Er4 −317.048; Er5 −316.990; Er6 −317.149 | Er1 |

Together these 72 relaxations took 55 s of wall time on 60 CPU cores.

## The defects, one by one

Each energy's error bar adds these in quadrature, in this order: its change with the second sampling of k, and the energy that the optimiser still expected to gain, or that of the last three steps where a large force was left. The sum goes up to the next 0.01 eV, unless it's within 0.003 eV of the one below, and is never under 0.01 eV. In VASP's lines F is the free energy and E0 the energy without smearing, which is the one used, and the count of steps starts again whenever the program did.

### The Sb vacancy, on site Sb1

#### Charge 0

VASP printed this energy after each step of the relaxation, in eV, and then these last iterations.

```
   1 F= -.35600641E+04 E0= -.35600280E+04  d E =-.721140E-01
   1 F= -.35602282E+04 E0= -.35601979E+04  d E =-.356023E+04
   2 F= -.35602913E+04 E0= -.35602649E+04  d E =-.356029E+04
   3 F= -.35603074E+04 E0= -.35602817E+04  d E =-.356031E+04
   4 F= -.35603145E+04 E0= -.35602891E+04  d E =-.356031E+04
   1 F= -.35603169E+04 E0= -.35602917E+04  d E =-.505201E-01

       N       E                     dE             d eps       ncg     rms          rms(c)
...
DAV:   2    -0.356034076496E+04    0.10881E+00   -0.42849E-01  6168   0.260E+00    0.803E-01
DAV:   3    -0.356031969015E+04    0.21075E-01   -0.10268E-01  6232   0.144E+00    0.648E-01
DAV:   4    -0.356031724680E+04    0.24433E-02   -0.47905E-02  6504   0.728E-01    0.460E-01
DAV:   5    -0.356031717940E+04    0.67399E-04   -0.70400E-03  6392   0.323E-01    0.222E-01
DAV:   6    -0.356031705277E+04    0.12663E-03   -0.44004E-03  6272   0.208E-01    0.651E-02
DAV:   7    -0.356031691939E+04    0.13337E-03   -0.25715E-04  2912   0.111E-01
   1 F= -.35603169E+04 E0= -.35602917E+04  d E =-.505201E-01

  free  energy   TOTEN  =     -3560.31691939 eV
  energy  without entropy=    -3560.26639927  energy(sigma->0) =    -3560.29165933
```

It started from PET-OMat's structure, slightly shaken. In 6 steps F fell by 0.25 eV, E0 ended at −3560.2917 eV, and the largest force ended at 0.026 eV/Å. The relaxation and the second sampling of k took 38 min of wall time on 16 CPU cores.

Its atoms are Sb 1 to 5, Er 6 to 23 and Bi 24 to 71. These are the relaxed atoms nearest to the defect, and any others that moved far.

| Atom | From the defect (Å) | Offset x, y, z (Å) | Moved (Å) |
|---|---|---|---|
| Bi57 | 3.06 | 1.86 1.99 1.41 | 0.29 |
| Bi41 | 3.09 | 1.87 −2.00 1.43 | 0.26 |
| Er10 | 3.20 | −2.28 2.24 −0.02 | 0.14 |
| Er22 | 3.20 | −2.29 −2.24 −0.02 | 0.14 |
| Er19 | 3.26 | 1.62 −2.22 −1.75 | 0.18 |
| Er14 | 3.26 | 0.22 0.00 3.26 | 0.07 |
| Er7 | 3.28 | 1.62 2.23 −1.77 | 0.20 |
| Bi61 | 3.96 | 3.81 0.00 −1.06 | 0.03 |
| Bi39 | 4.02 | −1.51 2.09 −3.08 | 0.08 |
| Bi71 | 4.02 | −1.51 −2.09 −3.08 | 0.08 |
| Bi56 | 4.10 | 0.86 −0.01 −4.01 | 0.05 |
| Bi66 | 4.22 | −3.62 0.00 −2.18 | 0.05 |
| Sb3 | 4.23 | 0.01 −4.23 −0.02 | 0.04 |
| Sb1 | 4.24 | 0.01 4.24 −0.01 | 0.03 |

E_defect − E_perfect = −3560.2917 − (−3588.1591) = 27.867 eV.

With the second sampling of k the same atoms gave this.

```
   1 F= -.35600130E+04 E0= -.35599735E+04  d E =-.789960E-01
```

There the difference is −3559.9735 − (−3587.8842) = 27.911 eV, which is the one used, as that mesh is denser. The error bar is √(0.043² + 0.001²), which is rounded to 0.05 eV.

Against the pure elements, E_f = 27.911 + (−25.542) = 2.37 ± 0.05 eV. It becomes 2.37 + (−0.51) = 1.86 eV when fixed by the rival phases.

### The Sb-on-Er antisite, on site Er6

#### Charge 0

VASP printed this energy after each step of the relaxation, in eV, and then these last iterations.

```
   1 F= -.35766888E+04 E0= -.35766400E+04  d E =-.975798E-01
   1 F= -.35768754E+04 E0= -.35768264E+04  d E =-.357688E+04
   2 F= -.35769509E+04 E0= -.35769054E+04  d E =-.357695E+04
   3 F= -.35769923E+04 E0= -.35769515E+04  d E =-.357699E+04
   4 F= -.35770117E+04 E0= -.35769732E+04  d E =-.357701E+04
   5 F= -.35770242E+04 E0= -.35769869E+04  d E =-.357702E+04
   6 F= -.35770297E+04 E0= -.35769931E+04  d E =-.357703E+04
   7 F= -.35770356E+04 E0= -.35769998E+04  d E =-.357704E+04
   8 F= -.35770413E+04 E0= -.35770059E+04  d E =-.357704E+04
   9 F= -.35770489E+04 E0= -.35770137E+04  d E =-.357705E+04
  10 F= -.35770530E+04 E0= -.35770170E+04  d E =-.357705E+04
  11 F= -.35770638E+04 E0= -.35770282E+04  d E =-.357706E+04
  12 F= -.35770731E+04 E0= -.35770374E+04  d E =-.357707E+04
  13 F= -.35770785E+04 E0= -.35770417E+04  d E =-.357708E+04
  14 F= -.35770805E+04 E0= -.35770445E+04  d E =-.357708E+04
  15 F= -.35770820E+04 E0= -.35770458E+04  d E =-.357708E+04
   1 F= -.35770827E+04 E0= -.35770462E+04  d E =-.730480E-01

       N       E                     dE             d eps       ncg     rms          rms(c)
DAV:   1    -0.357713802240E+04   -0.35771E+04   -0.88483E-01  5616   0.294E+00    0.720E-01
DAV:   2    -0.357709187817E+04    0.46144E-01   -0.16424E-01  6328   0.147E+00    0.435E-01
DAV:   3    -0.357708443141E+04    0.74468E-02   -0.37228E-02  6288   0.749E-01    0.322E-01
DAV:   4    -0.357708274266E+04    0.16888E-02   -0.19877E-02  6680   0.372E-01    0.219E-01
DAV:   5    -0.357708281402E+04   -0.71356E-04   -0.23523E-03  6016   0.176E-01    0.117E-01
DAV:   6    -0.357708272610E+04    0.87918E-04   -0.81523E-04  4480   0.970E-02
   1 F= -.35770827E+04 E0= -.35770462E+04  d E =-.730480E-01

  free  energy   TOTEN  =     -3577.08272610 eV
  energy  without entropy=    -3577.00967806  energy(sigma->0) =    -3577.04620208
```

It started from PET-OMat's structure, slightly shaken. In 17 steps F fell by 0.39 eV, E0 ended at −3577.0462 eV, and the largest force ended at 0.023 eV/Å. The relaxation and the second sampling of k took 131 min of wall time on 16 CPU cores.

Its atoms are Sb 1 to 7, Er 8 to 24 and Bi 25 to 72. These are the relaxed atoms nearest to the defect, and any others that moved far.

| Atom | From the defect (Å) | Offset x, y, z (Å) | Moved (Å) |
|---|---|---|---|
| Sb7 (the defect's) | 0.00 | 0.00 0.00 0.00 | 0.84 |
| Bi68 | 2.96 | 1.05 −1.33 2.43 | 0.37 |
| Bi37 | 3.00 | 1.30 −1.40 −2.31 | 0.14 |
| Bi70 | 3.02 | −2.63 −1.37 −0.59 | 0.16 |
| Bi71 | 3.19 | 3.01 0.88 −0.56 | 0.13 |
| Er19 | 3.45 | −0.18 −3.44 0.14 | 0.06 |
| Bi36 | 3.66 | 1.03 2.88 2.01 | 0.10 |
| Bi28 | 3.70 | −1.78 0.89 −3.12 | 0.08 |
| Bi38 | 3.82 | −2.38 2.93 −0.61 | 0.14 |
| Bi66 | 4.00 | −0.65 0.96 3.83 | 0.21 |
| Bi53 | 4.02 | 1.36 2.99 −2.33 | 0.18 |
| Bi64 | 4.03 | −3.33 0.80 2.13 | 0.18 |
| Er23 | 4.49 | 3.47 0.86 2.71 | 0.07 |
| Bi55 | 4.54 | 2.91 −3.44 −0.59 | 0.01 |

E_defect − E_perfect = −3577.0462 − (−3588.1591) = 11.113 eV.

With the second sampling of k the same atoms gave this.

```
   1 F= -.35768098E+04 E0= -.35767675E+04  d E =-.844908E-01
```

There the difference is −3576.7675 − (−3587.8842) = 11.117 eV, which is the one used, as that mesh is denser. The error bar is √(0.004² + 0.001²), which is rounded to 0.01 eV.

Against the pure elements, E_f = 11.117 − (−25.542) + (−33.663) = 3.00 ± 0.01 eV. It becomes 3.00 − (−0.51) + (−1.97) = 1.54 eV when fixed by the rival phases.

### The Sb-on-Bi antisite, on site Bi12

#### Charge 0

VASP printed this energy after each step of the relaxation, in eV, and then these last iterations.

```
   1 F= -.35557053E+04 E0= -.35556679E+04  d E =-.749480E-01
   1 F= -.35557893E+04 E0= -.35557525E+04  d E =-.355579E+04
   2 F= -.35558290E+04 E0= -.35557932E+04  d E =-.355583E+04
   3 F= -.35558444E+04 E0= -.35558097E+04  d E =-.355584E+04
   4 F= -.35558560E+04 E0= -.35558223E+04  d E =-.355586E+04
   5 F= -.35558612E+04 E0= -.35558281E+04  d E =-.355586E+04
   1 F= -.35558631E+04 E0= -.35558301E+04  d E =-.659546E-01

       N       E                     dE             d eps       ncg     rms          rms(c)
...
DAV:   2    -0.355589318173E+04    0.14826E+00   -0.55414E-01  6120   0.261E+00    0.888E-01
DAV:   3    -0.355586396067E+04    0.29221E-01   -0.16187E-01  6600   0.146E+00    0.714E-01
DAV:   4    -0.355586412538E+04   -0.16471E-03   -0.32801E-02  6584   0.607E-01    0.457E-01
DAV:   5    -0.355586305916E+04    0.10662E-02   -0.71106E-03  6608   0.304E-01    0.178E-01
DAV:   6    -0.355586312944E+04   -0.70285E-04   -0.33649E-03  5848   0.167E-01    0.477E-02
DAV:   7    -0.355586311692E+04    0.12520E-04   -0.27308E-04  3192   0.113E-01
   1 F= -.35558631E+04 E0= -.35558301E+04  d E =-.659546E-01

  free  energy   TOTEN  =     -3555.86311692 eV
  energy  without entropy=    -3555.79716236  energy(sigma->0) =    -3555.83013964
```

It started from PET-OMat's structure, slightly shaken. In 7 steps F fell by 0.16 eV, E0 ended at −3555.8301 eV, and the largest force ended at 0.024 eV/Å. The relaxation and the second sampling of k took 65 min of wall time on 16 CPU cores.

Its atoms are Sb 1 to 7, Er 8 to 25 and Bi 26 to 72. These are the relaxed atoms nearest to the defect, and any others that moved far.

| Atom | From the defect (Å) | Offset x, y, z (Å) | Moved (Å) |
|---|---|---|---|
| Sb7 (the defect's) | 0.00 | 0.00 0.00 0.00 | 0.04 |
| Bi67 | 3.09 | −1.61 2.09 1.61 | 0.04 |
| Bi51 | 3.10 | −1.61 −2.10 1.62 | 0.03 |
| Er19 | 3.12 | −1.23 −2.09 −1.97 | 0.07 |
| Er25 | 3.12 | −1.23 2.08 −1.97 | 0.07 |
| Er23 | 3.19 | 2.34 2.09 0.57 | 0.05 |
| Er17 | 3.19 | 2.34 −2.09 0.57 | 0.05 |
| Bi56 | 3.89 | 1.85 −2.12 −2.69 | 0.01 |
| Bi71 | 3.90 | 1.85 2.13 −2.70 | 0.01 |
| Sb6 | 4.02 | 3.87 0.00 −1.11 | 0.01 |
| Bi72 | 4.23 | 3.04 −0.01 2.94 | 0.01 |
| Bi37 | 4.25 | 0.02 4.25 −0.03 | 0.00 |
| Bi53 | 4.25 | 0.02 −4.25 −0.03 | 0.01 |
| Bi38 | 4.31 | 0.16 0.00 −4.30 | 0.01 |

E_defect − E_perfect = −3555.8301 − (−3588.1591) = 32.329 eV.

With the second sampling of k the same atoms gave this.

```
   1 F= -.35555995E+04 E0= -.35555592E+04  d E =-.806323E-01
```

There the difference is −3555.5592 − (−3587.8842) = 32.325 eV, which is the one used, as that mesh is denser. The error bar is √(0.004² + 0.001²), which is rounded to 0.01 eV.

Against the pure elements, E_f = 32.325 − (−25.542) + (−58.216) = −0.35 ± 0.01 eV. It becomes −0.35 − (−0.51) + (0.09) = 0.25 eV when fixed by the rival phases.

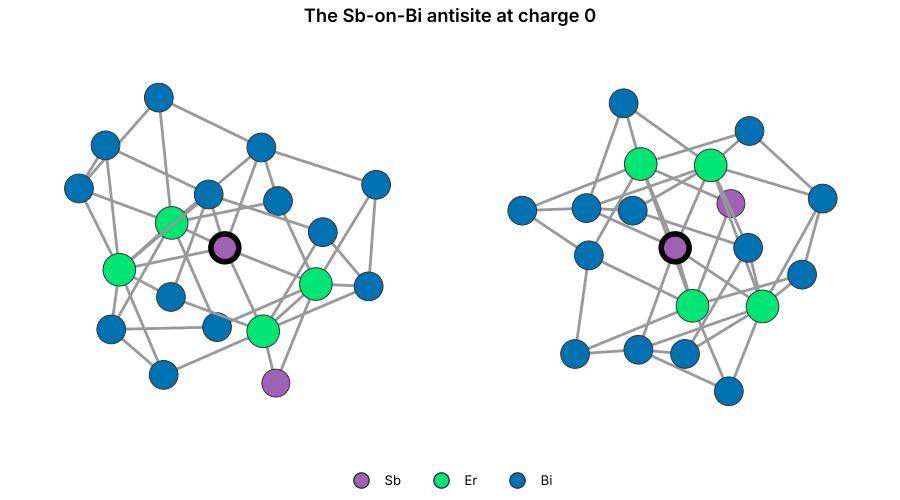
The relaxed atoms within 4.8 Å of the Sb-on-Bi antisite at charge 0, in two views. The defect's own atom has a thick black ring. No atom here has moved over 0.1 Å.

### The Er vacancy, on site Er1

#### Charge 0

VASP printed this energy after each step of the relaxation, in eV, and then these last iterations.

```
   1 F= -.35514702E+04 E0= -.35514038E+04  d E =-.132816E+00
   1 F= -.35515997E+04 E0= -.35515341E+04  d E =-.355160E+04
   2 F= -.35516365E+04 E0= -.35515726E+04  d E =-.355164E+04
   3 F= -.35516488E+04 E0= -.35515864E+04  d E =-.355165E+04
   4 F= -.35516530E+04 E0= -.35515910E+04  d E =-.355165E+04
   5 F= -.35516547E+04 E0= -.35515927E+04  d E =-.355165E+04
   1 F= -.35516552E+04 E0= -.35515929E+04  d E =-.124604E+00
   1 F= -.35516435E+04 E0= -.35515783E+04  d E =-.130368E+00
   1 F= -.35516554E+04 E0= -.35515923E+04  d E =-.126211E+00

       N       E                     dE             d eps       ncg     rms          rms(c)
...
DAV:   3    -0.355168813996E+04    0.16928E+00   -0.78281E-01  6272   0.466E+00    0.249E+00
DAV:   4    -0.355165908275E+04    0.29057E-01   -0.33826E-01  6640   0.215E+00    0.182E+00
DAV:   5    -0.355165812032E+04    0.96244E-03   -0.71767E-02  6616   0.981E-01    0.521E-01
DAV:   6    -0.355165526901E+04    0.28513E-02   -0.38014E-02  6392   0.694E-01    0.195E-01
DAV:   7    -0.355165529586E+04   -0.26843E-04   -0.80064E-03  6864   0.326E-01    0.117E-01
DAV:   8    -0.355165536035E+04   -0.64494E-04   -0.10740E-03  4688   0.119E-01
   1 F= -.35516554E+04 E0= -.35515923E+04  d E =-.126211E+00

  free  energy   TOTEN  =     -3551.65536035 eV
  energy  without entropy=    -3551.52914966  energy(sigma->0) =    -3551.59225501
```

It started from PET-OMat's structure, slightly shaken. In 9 steps F fell by 0.19 eV, E0 ended at −3551.5923 eV, and the largest force ended at 0.022 eV/Å. The relaxation and the second sampling of k took 41 min of wall time on 16 CPU cores.

Its atoms are Sb 1 to 6, Er 7 to 23 and Bi 24 to 71. These are the relaxed atoms nearest to the defect, and any others that moved far.

| Atom | From the defect (Å) | Offset x, y, z (Å) | Moved (Å) |
|---|---|---|---|
| Bi29 | 3.04 | −1.19 2.06 −1.88 | 0.15 |
| Bi57 | 3.05 | −2.98 −0.01 0.61 | 0.12 |
| Bi61 | 3.05 | −1.20 −2.08 −1.89 | 0.14 |
| Bi53 | 3.07 | 2.13 −2.06 0.79 | 0.22 |
| Bi69 | 3.08 | 2.16 2.05 0.77 | 0.19 |
| Bi47 | 3.47 | 1.46 −0.02 3.14 | 0.11 |
| Bi60 | 3.51 | −1.48 2.15 2.35 | 0.10 |
| Bi44 | 3.54 | −1.50 −2.16 2.36 | 0.13 |
| Bi58 | 3.55 | 0.37 0.00 −3.53 | 0.11 |
| Bi59 | 3.76 | 3.19 −0.01 −1.98 | 0.15 |
| Er7 | 4.26 | 0.02 4.26 0.01 | 0.02 |
| Er13 | 4.27 | −0.01 −4.27 −0.01 | 0.02 |
| Er8 | 4.45 | −3.59 −0.01 −2.63 | 0.03 |
| Er18 | 4.72 | 4.54 0.00 1.29 | 0.06 |

E_defect − E_perfect = −3551.5923 − (−3588.1591) = 36.567 eV.

With the second sampling of k the same atoms gave this.

```
   1 F= -.35515142E+04 E0= -.35514525E+04  d E =-.123255E+00
```

There the difference is −3551.4525 − (−3587.8842) = 36.432 eV, which is the one used, as that mesh is denser. The error bar is √(0.135² + 0.001²), which is rounded to 0.14 eV.

Against the pure elements, E_f = 36.432 + (−33.663) = 2.77 ± 0.14 eV. It becomes 2.77 + (−1.97) = 0.80 eV when fixed by the rival phases.

### The Er-on-Sb antisite, on site Sb1

#### Charge 0

VASP printed this energy after each step of the relaxation, in eV, and then these last iterations.

```
   1 F= -.35930935E+04 E0= -.35930433E+04  d E =-.100528E+00
   1 F= -.35934675E+04 E0= -.35934178E+04  d E =-.359347E+04
   2 F= -.35935912E+04 E0= -.35935421E+04  d E =-.359359E+04
   3 F= -.35936330E+04 E0= -.35935848E+04  d E =-.359363E+04
   4 F= -.35936608E+04 E0= -.35936131E+04  d E =-.359366E+04
   5 F= -.35936807E+04 E0= -.35936328E+04  d E =-.359368E+04
   6 F= -.35937020E+04 E0= -.35936547E+04  d E =-.359370E+04
   7 F= -.35937181E+04 E0= -.35936718E+04  d E =-.359372E+04
   8 F= -.35937331E+04 E0= -.35936876E+04  d E =-.359373E+04
   9 F= -.35937440E+04 E0= -.35936992E+04  d E =-.359374E+04
  10 F= -.35937490E+04 E0= -.35937054E+04  d E =-.359375E+04
  11 F= -.35937523E+04 E0= -.35937088E+04  d E =-.359375E+04
   1 F= -.35937532E+04 E0= -.35937104E+04  d E =-.857336E-01

       N       E                     dE             d eps       ncg     rms          rms(c)
...
DAV:   3    -0.359376281477E+04    0.77106E-01   -0.27128E-01  6624   0.242E+00    0.151E+00
DAV:   4    -0.359375409727E+04    0.87175E-02   -0.99827E-02  6776   0.130E+00    0.115E+00
DAV:   5    -0.359375400738E+04    0.89891E-04   -0.16641E-02  6784   0.554E-01    0.385E-01
DAV:   6    -0.359375329249E+04    0.71489E-03   -0.83970E-03  6832   0.354E-01    0.116E-01
DAV:   7    -0.359375325593E+04    0.36565E-04   -0.14493E-03  4992   0.145E-01    0.642E-02
DAV:   8    -0.359375323355E+04    0.22380E-04   -0.24734E-04  2680   0.112E-01
   1 F= -.35937532E+04 E0= -.35937104E+04  d E =-.857336E-01

  free  energy   TOTEN  =     -3593.75323355 eV
  energy  without entropy=    -3593.66749999  energy(sigma->0) =    -3593.71036677
```

It started from PET-OMat's structure, slightly shaken. In 13 steps F fell by 0.66 eV, E0 ended at −3593.7104 eV, and the largest force ended at 0.023 eV/Å. The relaxation and the second sampling of k took 59 min of wall time on 16 CPU cores.

Its atoms are Sb 1 to 5, Er 6 to 24 and Bi 25 to 72. These are the relaxed atoms nearest to the defect, and any others that moved far.

| Atom | From the defect (Å) | Offset x, y, z (Å) | Moved (Å) |
|---|---|---|---|
| Er18 (the defect's) | 0.00 | 0.00 0.00 0.00 | 1.25 |
| Bi57 | 3.10 | 1.15 0.00 −2.88 | 0.21 |
| Bi72 | 3.18 | −1.26 −2.22 −1.90 | 0.20 |
| Bi40 | 3.18 | −1.25 2.25 −1.87 | 0.22 |
| Bi42 | 3.31 | 1.61 −1.87 2.21 | 0.87 |
| Er7 | 3.33 | 2.02 2.54 −0.74 | 0.65 |
| Er20 | 3.35 | 2.06 −2.52 −0.79 | 0.68 |
| Bi58 | 3.36 | 1.60 1.90 2.26 | 0.83 |
| Bi67 | 3.40 | −3.28 0.02 −0.87 | 0.25 |
| Er23 | 3.42 | −2.14 −2.35 1.24 | 0.24 |
| Er10 | 3.43 | −2.11 2.38 1.29 | 0.27 |
| Bi62 | 3.89 | 3.89 0.01 0.12 | 0.12 |
| Er14 | 4.27 | 0.19 −0.01 4.27 | 0.20 |
| Sb3 | 4.48 | 0.17 −4.35 1.06 | 0.21 |
| Bi63 | 5.58 | 3.19 −2.20 −4.02 | 0.38 |
| Bi47 | 6.80 | 2.03 −2.11 6.14 | 0.55 |
| Bi27 | 8.82 | 5.85 −6.38 −1.67 | 0.31 |

E_defect − E_perfect = −3593.7104 − (−3588.1591) = −5.551 eV.

With the second sampling of k the same atoms gave this.

```
   1 F= -.35935325E+04 E0= -.35934902E+04  d E =-.846359E-01
```

There the difference is −3593.4902 − (−3587.8842) = −5.606 eV, which is the one used, as that mesh is denser. The error bar is √(0.055² + 0.001²), which is rounded to 0.06 eV.

Against the pure elements, E_f = −5.606 + (−25.542) − (−33.663) = 2.52 ± 0.06 eV. It becomes 2.52 + (−0.51) − (−1.97) = 3.98 eV when fixed by the rival phases.

### The Er-on-Bi antisite, on site Bi3

#### Charge 0

VASP printed this energy after each step of the relaxation, in eV, and then these last iterations.

```
   1 F= -.35651176E+04 E0= -.35650778E+04  d E =-.794178E-01
   1 F= -.35652857E+04 E0= -.35652475E+04  d E =-.356529E+04
   2 F= -.35653517E+04 E0= -.35653166E+04  d E =-.356535E+04
   3 F= -.35653680E+04 E0= -.35653344E+04  d E =-.356537E+04
   4 F= -.35653784E+04 E0= -.35653456E+04  d E =-.356538E+04
   1 F= -.35653811E+04 E0= -.35653485E+04  d E =-.651361E-01

       N       E                     dE             d eps       ncg     rms          rms(c)
...
DAV:   2    -0.356540442453E+04    0.12556E+00   -0.43666E-01  6328   0.243E+00    0.749E-01
DAV:   3    -0.356538169050E+04    0.22734E-01   -0.12719E-01  6664   0.125E+00    0.573E-01
DAV:   4    -0.356538171531E+04   -0.24813E-04   -0.29950E-02  6672   0.582E-01    0.394E-01
DAV:   5    -0.356538114080E+04    0.57451E-03   -0.48328E-03  6408   0.274E-01    0.191E-01
DAV:   6    -0.356538107774E+04    0.63061E-04   -0.32610E-03  5952   0.158E-01    0.475E-02
DAV:   7    -0.356538105388E+04    0.23866E-04   -0.20223E-04  2648   0.114E-01
   1 F= -.35653811E+04 E0= -.35653485E+04  d E =-.651361E-01

  free  energy   TOTEN  =     -3565.38105388 eV
  energy  without entropy=    -3565.31591777  energy(sigma->0) =    -3565.34848582
```

It started from PET-OMat's structure, slightly shaken. In 6 steps F fell by 0.26 eV, E0 ended at −3565.3485 eV, and the largest force ended at 0.023 eV/Å. The relaxation and the second sampling of k took 90 min of wall time on 16 CPU cores.

Its atoms are Sb 1 to 6, Er 7 to 25 and Bi 26 to 72. These are the relaxed atoms nearest to the defect, and any others that moved far.

| Atom | From the defect (Å) | Offset x, y, z (Å) | Moved (Å) |
|---|---|---|---|
| Er25 (the defect's) | 0.00 | 0.00 0.00 0.00 | 0.26 |
| Bi31 | 3.18 | −1.60 2.05 1.83 | 0.13 |
| Bi62 | 3.18 | −1.59 −2.06 1.83 | 0.13 |
| Bi60 | 3.19 | 2.41 0.00 2.08 | 0.25 |
| Bi32 | 3.27 | −2.58 0.01 −2.01 | 0.07 |
| Bi65 | 3.29 | 2.51 −2.07 −0.48 | 0.10 |
| Bi34 | 3.30 | 2.53 2.07 −0.43 | 0.14 |
| Bi64 | 3.89 | 2.32 0.01 −3.12 | 0.15 |
| Er19 | 3.95 | −0.41 −0.01 3.93 | 0.04 |
| Bi28 | 4.14 | −0.03 4.14 0.22 | 0.11 |
| Bi44 | 4.16 | −0.02 −4.16 0.23 | 0.11 |
| Er8 | 4.23 | −4.03 0.00 1.30 | 0.01 |
| Bi30 | 4.67 | −0.58 2.11 −4.12 | 0.02 |
| Bi61 | 4.67 | −0.60 −2.12 −4.12 | 0.03 |

E_defect − E_perfect = −3565.3485 − (−3588.1591) = 22.811 eV.

With the second sampling of k the same atoms gave this.

```
   1 F= -.35651376E+04 E0= -.35650974E+04  d E =-.803721E-01
```

There the difference is −3565.0974 − (−3587.8842) = 22.787 eV, which is the one used, as that mesh is denser. The error bar is √(0.024² + 0.001²), which is rounded to 0.03 eV.

Against the pure elements, E_f = 22.787 − (−33.663) + (−58.216) = −1.77 ± 0.03 eV. It becomes −1.77 − (−1.97) + (0.09) = 0.29 eV when fixed by the rival phases.

### The Bi vacancy, on site Bi9

#### Charge 0

VASP printed this energy after each step of the relaxation, in eV, and then these last iterations.

```
   1 F= -.35291002E+04 E0= -.35290528E+04  d E =-.946896E-01
   1 F= -.35293307E+04 E0= -.35292869E+04  d E =-.352933E+04
   2 F= -.35293782E+04 E0= -.35293355E+04  d E =-.352938E+04
   3 F= -.35293948E+04 E0= -.35293525E+04  d E =-.352939E+04
   4 F= -.35294022E+04 E0= -.35293599E+04  d E =-.352940E+04
   5 F= -.35294080E+04 E0= -.35293657E+04  d E =-.352941E+04
   6 F= -.35294112E+04 E0= -.35293691E+04  d E =-.352941E+04
   7 F= -.35294145E+04 E0= -.35293726E+04  d E =-.352941E+04
   1 F= -.35294165E+04 E0= -.35293749E+04  d E =-.831750E-01

       N       E                     dE             d eps       ncg     rms          rms(c)
...
DAV:   2    -0.352944985188E+04    0.15667E+00   -0.57499E-01  6072   0.260E+00    0.854E-01
DAV:   3    -0.352941561491E+04    0.34237E-01   -0.18830E-01  6376   0.148E+00    0.671E-01
DAV:   4    -0.352941734925E+04   -0.17343E-02   -0.35102E-02  6448   0.608E-01    0.431E-01
DAV:   5    -0.352941636088E+04    0.98837E-03   -0.67427E-03  6120   0.310E-01    0.171E-01
DAV:   6    -0.352941647323E+04   -0.11235E-03   -0.32609E-03  5832   0.169E-01    0.483E-02
DAV:   7    -0.352941645500E+04    0.18229E-04   -0.19425E-04  2872   0.115E-01
   1 F= -.35294165E+04 E0= -.35293749E+04  d E =-.831750E-01

  free  energy   TOTEN  =     -3529.41645500 eV
  energy  without entropy=    -3529.33328001  energy(sigma->0) =    -3529.37486750
```

It started from PET-OMat's structure, slightly shaken. In 9 steps F fell by 0.32 eV, E0 ended at −3529.3749 eV, and the largest force ended at 0.031 eV/Å. The relaxation and the second sampling of k took 55 min of wall time on 16 CPU cores.

Its atoms are Sb 1 to 6, Er 7 to 24 and Bi 25 to 71. These are the relaxed atoms nearest to the defect, and any others that moved far.

| Atom | From the defect (Å) | Offset x, y, z (Å) | Moved (Å) |
|---|---|---|---|
| Bi44 | 3.08 | 0.08 −1.77 2.52 | 0.35 |
| Bi60 | 3.15 | 0.02 1.74 2.63 | 0.41 |
| Bi48 | 3.41 | −0.13 −2.03 −2.73 | 0.09 |
| Bi43 | 3.47 | −2.58 −2.15 0.87 | 0.08 |
| Bi50 | 3.48 | 2.54 −2.15 −1.03 | 0.07 |
| Bi59 | 3.48 | −2.60 2.14 0.88 | 0.08 |
| Bi65 | 3.54 | 2.59 2.18 −1.03 | 0.10 |
| Bi64 | 3.59 | −0.05 2.17 −2.85 | 0.19 |
| Bi49 | 4.11 | 0.03 −4.11 0.05 | 0.16 |
| Bi33 | 4.12 | 0.04 4.11 0.07 | 0.16 |
| Bi68 | 4.59 | 3.05 −0.01 3.43 | 0.02 |
| Bi61 | 4.73 | −3.08 0.01 −3.59 | 0.04 |
| Bi62 | 4.94 | −4.26 0.00 2.50 | 0.06 |
| Bi67 | 4.98 | 4.19 0.00 −2.69 | 0.08 |

E_defect − E_perfect = −3529.3749 − (−3588.1591) = 58.784 eV.

With the second sampling of k the same atoms gave this.

```
   1 F= -.35292065E+04 E0= -.35291704E+04  d E =-.720340E-01
```

There the difference is −3529.1704 − (−3587.8842) = 58.714 eV, which is the one used, as that mesh is denser. The error bar is √(0.070² + 0.001²), which is rounded to 0.07 eV.

Against the pure elements, E_f = 58.714 + (−58.216) = 0.50 ± 0.07 eV. It becomes 0.50 + (0.09) = 0.59 eV when fixed by the rival phases.

### The Bi-on-Sb antisite, on site Sb1

#### Charge 0

VASP printed this energy after each step of the relaxation, in eV, and then these last iterations.

```
   1 F= -.36202295E+04 E0= -.36201920E+04  d E =-.751443E-01
   1 F= -.36203092E+04 E0= -.36202716E+04  d E =-.362031E+04
   2 F= -.36203443E+04 E0= -.36203075E+04  d E =-.362034E+04
   3 F= -.36203603E+04 E0= -.36203248E+04  d E =-.362036E+04
   4 F= -.36203704E+04 E0= -.36203359E+04  d E =-.362037E+04
   5 F= -.36203747E+04 E0= -.36203408E+04  d E =-.362037E+04
   1 F= -.36203762E+04 E0= -.36203426E+04  d E =-.672501E-01

       N       E                     dE             d eps       ncg     rms          rms(c)
...
DAV:   2    -0.362040007201E+04    0.12669E+00   -0.47831E-01  6248   0.253E+00    0.800E-01
DAV:   3    -0.362037842122E+04    0.21651E-01   -0.12483E-01  6528   0.145E+00    0.650E-01
DAV:   4    -0.362037696141E+04    0.14598E-02   -0.37770E-02  6600   0.650E-01    0.444E-01
DAV:   5    -0.362037629338E+04    0.66803E-03   -0.60551E-03  6448   0.310E-01    0.197E-01
DAV:   6    -0.362037625584E+04    0.37534E-04   -0.41975E-03  6184   0.170E-01    0.601E-02
DAV:   7    -0.362037618985E+04    0.65997E-04   -0.24720E-04  3000   0.115E-01
   1 F= -.36203762E+04 E0= -.36203426E+04  d E =-.672501E-01

  free  energy   TOTEN  =     -3620.37618985 eV
  energy  without entropy=    -3620.30893978  energy(sigma->0) =    -3620.34256482
```

It started from PET-OMat's structure, slightly shaken. In 7 steps F fell by 0.15 eV, E0 ended at −3620.3426 eV, and the largest force ended at 0.020 eV/Å. The relaxation and the second sampling of k took 66 min of wall time on 16 CPU cores.

Its atoms are Sb 1 to 5, Er 6 to 23 and Bi 24 to 72. These are the relaxed atoms nearest to the defect, and any others that moved far.

| Atom | From the defect (Å) | Offset x, y, z (Å) | Moved (Å) |
|---|---|---|---|
| Bi56 (the defect's) | 0.00 | 0.00 0.00 0.00 | 0.05 |
| Er22 | 3.11 | −2.23 −2.17 0.01 | 0.06 |
| Er10 | 3.11 | −2.23 2.17 0.01 | 0.06 |
| Er7 | 3.13 | 1.54 2.16 −1.66 | 0.06 |
| Er19 | 3.13 | 1.54 −2.16 −1.66 | 0.05 |
| Er14 | 3.25 | 0.21 0.00 3.25 | 0.02 |
| Bi58 | 3.35 | 2.03 2.12 1.63 | 0.01 |
| Bi41 | 3.36 | 2.03 −2.13 1.62 | 0.01 |
| Bi62 | 4.00 | 3.86 0.00 −1.03 | 0.01 |
| Bi39 | 4.05 | −1.55 2.13 −3.08 | 0.01 |
| Bi72 | 4.05 | −1.54 −2.14 −3.08 | 0.01 |
| Bi57 | 4.08 | 0.84 0.00 −3.99 | 0.01 |
| Bi67 | 4.23 | −3.62 −0.01 −2.20 | 0.01 |
| Sb1 | 4.25 | 0.02 4.25 0.04 | 0.01 |

E_defect − E_perfect = −3620.3426 − (−3588.1591) = −32.184 eV.

With the second sampling of k the same atoms gave this.

```
   1 F= -.36201152E+04 E0= -.36200750E+04  d E =-.803615E-01
```

There the difference is −3620.0750 − (−3587.8842) = −32.191 eV, which is the one used, as that mesh is denser. The error bar is √(0.007² + 0.000²), which is rounded to 0.01 eV.

Against the pure elements, E_f = −32.191 + (−25.542) − (−58.216) = 0.48 ± 0.01 eV. It becomes 0.48 + (−0.51) − (0.09) = −0.11 eV when fixed by the rival phases.

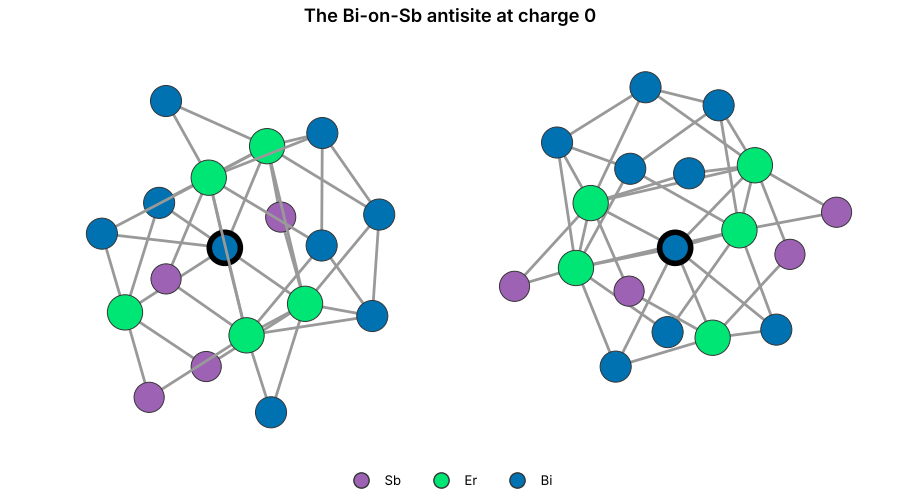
The relaxed atoms within 4.4 Å of the Bi-on-Sb antisite at charge 0, in two views. The defect's own atom has a thick black ring. No atom here has moved over 0.1 Å.

### The Bi-on-Er antisite, on site Er1

#### Charge 0

VASP printed this energy after each step of the relaxation, in eV, and then these last iterations.

```
   1 F= -.36095565E+04 E0= -.36095107E+04  d E =-.915393E-01
   1 F= -.36096985E+04 E0= -.36096505E+04  d E =-.360970E+04
   2 F= -.36097530E+04 E0= -.36097073E+04  d E =-.360975E+04
   3 F= -.36097773E+04 E0= -.36097344E+04  d E =-.360978E+04
   4 F= -.36097901E+04 E0= -.36097484E+04  d E =-.360979E+04
   5 F= -.36097986E+04 E0= -.36097580E+04  d E =-.360980E+04
   6 F= -.36098048E+04 E0= -.36097651E+04  d E =-.360980E+04
   7 F= -.36098140E+04 E0= -.36097757E+04  d E =-.360981E+04
   8 F= -.36098206E+04 E0= -.36097835E+04  d E =-.360982E+04
   9 F= -.36098284E+04 E0= -.36097916E+04  d E =-.360983E+04
  10 F= -.36098375E+04 E0= -.36098012E+04  d E =-.360984E+04
  11 F= -.36098434E+04 E0= -.36098076E+04  d E =-.360984E+04
  12 F= -.36098500E+04 E0= -.36098147E+04  d E =-.360985E+04
  13 F= -.36098552E+04 E0= -.36098200E+04  d E =-.360986E+04
   1 F= -.36098573E+04 E0= -.36098221E+04  d E =-.702703E-01

       N       E                     dE             d eps       ncg     rms          rms(c)
...
DAV:   2    -0.360987613808E+04    0.72705E-01   -0.34906E-01  6312   0.267E+00    0.815E-01
DAV:   3    -0.360986006784E+04    0.16070E-01   -0.70237E-02  6320   0.137E+00    0.703E-01
DAV:   4    -0.360985775035E+04    0.23175E-02   -0.27685E-02  6576   0.623E-01    0.517E-01
DAV:   5    -0.360985754057E+04    0.20978E-03   -0.49072E-03  6160   0.311E-01    0.196E-01
DAV:   6    -0.360985734276E+04    0.19780E-03   -0.30749E-03  6320   0.195E-01    0.771E-02
DAV:   7    -0.360985727999E+04    0.62773E-04   -0.15086E-04  2472   0.109E-01
   1 F= -.36098573E+04 E0= -.36098221E+04  d E =-.702703E-01

  free  energy   TOTEN  =     -3609.85727999 eV
  energy  without entropy=    -3609.78700970  energy(sigma->0) =    -3609.82214484
```

It started from PET-OMat's structure, slightly shaken. In 15 steps F fell by 0.30 eV, E0 ended at −3609.8221 eV, and the largest force ended at 0.019 eV/Å. The relaxation and the second sampling of k took 55 min of wall time on 16 CPU cores.

Its atoms are Sb 1 to 6, Er 7 to 23 and Bi 24 to 72. These are the relaxed atoms nearest to the defect, and any others that moved far.

| Atom | From the defect (Å) | Offset x, y, z (Å) | Moved (Å) |
|---|---|---|---|
| Bi56 (the defect's) | 0.00 | 0.00 0.00 0.00 | 0.62 |
| Bi62 | 3.06 | −1.10 −1.56 −2.39 | 0.32 |
| Bi53 | 3.12 | 2.58 −1.62 0.66 | 0.19 |
| Bi44 | 3.12 | −1.38 −1.60 2.30 | 0.15 |
| Bi58 | 3.21 | −3.10 0.65 0.55 | 0.15 |
| Bi29 | 3.53 | −1.07 2.67 −2.06 | 0.08 |
| Bi47 | 3.64 | 1.76 0.65 3.12 | 0.08 |
| Er13 | 3.65 | 0.13 −3.64 −0.16 | 0.08 |
| Bi70 | 3.66 | 2.38 2.72 0.56 | 0.05 |
| Bi61 | 3.86 | −1.40 2.76 2.30 | 0.16 |
| Bi60 | 3.87 | 3.22 0.64 −2.06 | 0.08 |
| Bi59 | 3.96 | 0.58 0.69 −3.86 | 0.19 |
| Er8 | 4.47 | −3.50 0.63 −2.71 | 0.05 |
| Bi41 | 4.74 | −2.96 −3.66 0.57 | 0.02 |

E_defect − E_perfect = −3609.8221 − (−3588.1591) = −21.663 eV.

With the second sampling of k the same atoms gave this.

```
   1 F= -.36095704E+04 E0= -.36095304E+04  d E =-.799872E-01
```

There the difference is −3609.5304 − (−3587.8842) = −21.646 eV, which is the one used, as that mesh is denser. The error bar is √(0.017² + 0.001²), which is rounded to 0.02 eV.

Against the pure elements, E_f = −21.646 + (−33.663) − (−58.216) = 2.91 ± 0.02 eV. It becomes 2.91 + (−1.97) − (0.09) = 0.85 eV when fixed by the rival phases.

## All the formation energies

| Defect | fixed by the rival phases (eV) | Error bar (eV) |
|---|---|---|
| Sb vacancy | 1.86 | 0.05 |
| Sb-on-Er antisite | 1.54 | 0.01 |
| Sb-on-Bi antisite | 0.25 | 0.01 |
| Er vacancy | 0.80 | 0.14 |
| Er-on-Sb antisite | 3.98 | 0.06 |
| Er-on-Bi antisite | 0.29 | 0.03 |
| Bi vacancy | 0.59 | 0.07 |
| Bi-on-Sb antisite | −0.11 | 0.01 |
| Bi-on-Er antisite | 0.85 | 0.02 |

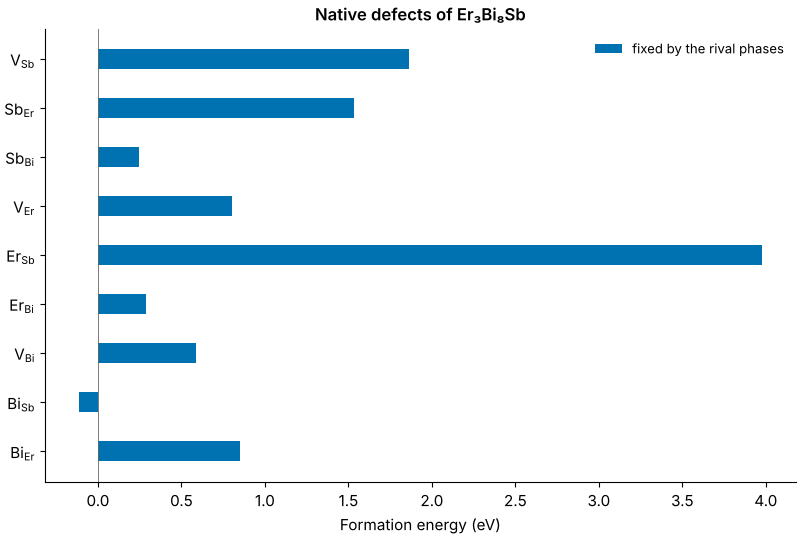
Each defect's formation energy at the chemical potentials that the neighbouring phases fix. V is a vacancy. A pair of elements is an atom of the first on a site of the second.

## Disorder that keeps the composition

A set of defects that keeps the composition has an energy that depends on no chemical potential. Its members are far apart. In its error bar their changes with k add with their signs.

| Set | Defects | Their E_f against the pure elements (eV) | Sum (eV) | For each defect (eV) |
|---|---|---|---|---|
| Sb–Bi exchange | Sb-on-Bi antisite, Bi-on-Sb antisite | (−0.35) + (0.48) | 0.13 ± 0.02 | 0.07 |
| Er–Bi exchange | Er-on-Bi antisite, Bi-on-Er antisite | (−1.77) + (2.91) | 1.14 ± 0.01 | 0.57 |
| Schottky set | 8 × Bi vacancy, 3 × Er vacancy, Sb vacancy | 8 × (0.50) + 3 × (2.77) + (2.37), with 12 atoms returned to the crystal at −0.476 each | 8.95 ± 0.93 | 0.75 |
| Sb–Er exchange | Sb-on-Er antisite, Er-on-Sb antisite | (3.00) + (2.52) | 5.51 ± 0.06 | 2.76 |

## Limits

The supercell has 72 atoms, and no larger one was tried. Each kind was calculated on one site, from one start. Clusters and impurities are left out, so the cheapest defect is only that among defects of single atoms. The error bars cover the k-points, and the unfinished relaxation, and leave out the cell's size, the functional and any lower minimum that no start found. With 4f in the core, Er can't change that shell's filling, so there are no 4f levels, and that shell's own moment is left out. Only one of the polymorph's orderings was used, and it stands for orderings with 81% of the weight at 300 K.
